# Thermal conductivity of the lattice: Ru5W3O20, polymorph F3

The DFT runs are in VASP (r²SCAN+rVV10).

The nominal charges in Ru5W3O20 are Ru +5, W +5 and O -2.

The phonons here are calculated in the learned interatomic potential that was used for the structure search.

Phonons carry heat in two ways. Each mode travels as a particle until it is scattered, which gives κ = Σ c·v·v·τ/V from its heat capacity c, group velocity v and lifetime τ. Where branches lie closer together than their widths, heat also passes between them like a wave. That second part, the coherence, comes from the terms of the Green–Kubo formula that join two different branches at one wave vector, each weighted by a Lorentzian of their difference in frequency with the sum of their widths. It is negligible in simple crystals, but its share grows with temperature, and it can dominate in large or soft cells. Both need the modes' widths, and so the cubic part of the energy.

Polymorph F3's values are those of ordering F3-1 (C2, 28 atoms) alone. It stands for 99% of the weight at 300 K, which is its own and that of any other orderings that weren't calculated and are assigned to it. It is periodic, so disorder among the sites isn't included.

## Polymorph F3

The structure (28 atoms in the primitive cell) is at rest in the potential, and its harmonic constants come from a supercell of 3528 atoms.

### How anharmonic it is

Six supercells were drawn at each temperature from the harmonic phonons' own distribution of displacements, with zero-point motion and without modes under 0.3 THz. The measure is the rms of the force that the harmonic constants miss, over the rms of the whole force. The test's supercell is smaller than the phonons', and has harmonic constants of its own. Perturbation theory is taken here to be rough where that passes 0.4.

| T (K) | All atoms | O | Ru | W |
| --- | --- | --- | --- | --- |
| 100 | 0.174 | 0.160 | 0.177 | 0.214 |
| 300 | 0.207 | 0.192 | 0.198 | 0.257 |
| 600 | 0.254 | 0.252 | 0.249 | 0.268 |

### Third-order force constants

Each atom of the primitive cell was moved by ±0.03 Å along each axis, together with each atom within 5.01 Å of it, in a supercell of 196 atoms. That took 50,688 supercells. From the force F on a third atom, Φ = −[F(+,+) − F(+,−) − F(−,+) + F(−,−)]/(4h²), where h is the step. The constants were kept for the 33,592 ordered sets of three atoms, the first in the primitive cell, that all lie within that range of one another. They should not depend on the order of the three, and averaging over the orders changed them by 0.35%. They should also sum to zero over any one atom, since moving the whole crystal costs nothing. The cut-off breaks that rule slightly, and restoring it changed them by 3.09%.

### Widths

A mode decays into two others, or merges with one, at a rate given by the golden rule, and its width is that rate over 2π. The sum runs over a mesh of 216 wave vectors, of which 74 are distinct, with tetrahedra for the conservation of energy. Natural isotopes add a width that doesn't depend on temperature. Widths here are full widths in THz, and a lifetime is τ = 1/(2π × width). These are the optical modes at Γ. The rule fails for a mode that is wider than its frequency, and overstates the isotopes' width in a flat branch. No separate long-range electric term is added to the phonons, so the splitting of longitudinal from transverse optical modes is missing at Γ and rough near it.

| Mode | THz | Width at 100 K | 300 K | 600 K | From isotopes | Lifetime at 300 K (ps) |
| --- | --- | --- | --- | --- | --- | --- |
| 4 | 2.68 | 0.0050 | 0.0291 | 0.0656 | 0.0002 | 5.42 |
| 5 | 3.34 | 0.0025 | 0.0159 | 0.0370 | 0.0006 | 9.69 |
| 6 | 3.82 | 0.0034 | 0.0217 | 0.0492 | 0.0003 | 7.23 |
| 7 | 3.96 | 0.0029 | 0.0185 | 0.0433 | 0.0005 | 8.38 |
| 8 | 4.26 | 0.0036 | 0.0239 | 0.0543 | 0.0010 | 6.39 |
| 9 | 4.51 | 0.0059 | 0.0327 | 0.0737 | 0.0006 | 4.78 |
| 10 | 4.74 | 0.0034 | 0.0223 | 0.0509 | 0.0008 | 6.87 |
| 11 | 4.92 | 0.0067 | 0.0447 | 0.1035 | 0.0014 | 3.45 |
| 12 | 5.12 | 0.0042 | 0.0263 | 0.0597 | 0.0020 | 5.62 |
| 13 | 5.20 | 0.0056 | 0.0380 | 0.0860 | 0.0010 | 4.08 |
| 14 | 5.53 | 0.0086 | 0.0519 | 0.1198 | 0.0018 | 2.96 |
| 15 | 5.77 | 0.0057 | 0.0315 | 0.0718 | 0.0045 | 4.42 |
| 16 | 6.10 | 0.0047 | 0.0307 | 0.0719 | 0.0008 | 5.05 |
| 17 | 6.13 | 0.0093 | 0.0564 | 0.1272 | 0.0007 | 2.79 |
| 18 | 6.40 | 0.0133 | 0.0849 | 0.1974 | 0.0003 | 1.87 |
| 19 | 6.80 | 0.0108 | 0.0586 | 0.1348 | 0.0015 | 2.65 |
| 20 | 6.93 | 0.0104 | 0.0665 | 0.1579 | 0.0002 | 2.39 |
| 21 | 7.11 | 0.0197 | 0.0859 | 0.1905 | 0.0044 | 1.76 |
| 22 | 7.66 | 0.0229 | 0.0940 | 0.2097 | 0.0075 | 1.57 |
| 23 | 7.74 | 0.0111 | 0.0549 | 0.1216 | 0.0118 | 2.39 |
| 24 | 8.00 | 0.0139 | 0.0628 | 0.1386 | 0.0022 | 2.45 |
| 25 | 8.07 | 0.0148 | 0.0639 | 0.1423 | 0.0013 | 2.44 |
| 26 | 8.24 | 0.0148 | 0.0661 | 0.1442 | 0.0007 | 2.38 |
| 27 | 8.96 | 0.0173 | 0.0735 | 0.1637 | 0.0051 | 2.02 |
| 28 | 9.16 | 0.0144 | 0.0638 | 0.1470 | 0.0017 | 2.43 |
| 29 | 9.29 | 0.0150 | 0.0621 | 0.1375 | 0.0023 | 2.47 |
| 30 | 9.29 | 0.0160 | 0.0634 | 0.1389 | 0.0022 | 2.43 |
| 31 | 9.42 | 0.0212 | 0.0795 | 0.1758 | 0.0016 | 1.96 |
| 32 | 9.46 | 0.0176 | 0.0690 | 0.1527 | 0.0041 | 2.18 |
| 33 | 9.51 | 0.0208 | 0.0808 | 0.1784 | 0.0020 | 1.92 |
| 34 | 9.97 | 0.0144 | 0.0591 | 0.1323 | 0.0012 | 2.64 |
| 35 | 10.10 | 0.0155 | 0.0646 | 0.1477 | 0.0025 | 2.37 |
| 36 | 10.39 | 0.0143 | 0.0569 | 0.1301 | 0.0043 | 2.60 |
| 37 | 10.77 | 0.0337 | 0.1364 | 0.3154 | 0.0025 | 1.15 |
| 38 | 10.84 | 0.0206 | 0.0961 | 0.2261 | 0.0017 | 1.63 |
| 39 | 11.02 | 0.0230 | 0.0953 | 0.2194 | 0.0018 | 1.64 |
| 40 | 11.23 | 0.0183 | 0.0848 | 0.2016 | 0.0015 | 1.84 |
| 41 | 11.35 | 0.0327 | 0.1559 | 0.3850 | 0.0016 | 1.01 |
| 42 | 11.45 | 0.0255 | 0.0896 | 0.1994 | 0.0012 | 1.75 |
| 43 | 11.90 | 0.0273 | 0.0937 | 0.2076 | 0.0021 | 1.66 |
| 44 | 11.93 | 0.0153 | 0.0545 | 0.1200 | 0.0013 | 2.85 |
| 45 | 12.23 | 0.0427 | 0.1412 | 0.3148 | 0.0025 | 1.11 |
| 46 | 12.36 | 0.0283 | 0.1080 | 0.2471 | 0.0028 | 1.44 |
| 47 | 12.70 | 0.0378 | 0.1370 | 0.3008 | 0.0015 | 1.15 |
| 48 | 12.72 | 0.0374 | 0.1507 | 0.3547 | 0.0014 | 1.05 |
| 49 | 13.10 | 0.0427 | 0.1297 | 0.2781 | 0.0014 | 1.21 |
| 50 | 13.11 | 0.0377 | 0.1030 | 0.2156 | 0.0024 | 1.51 |
| 51 | 13.39 | 0.0494 | 0.1196 | 0.2425 | 0.0023 | 1.30 |
| 52 | 13.52 | 0.0434 | 0.1326 | 0.2816 | 0.0009 | 1.19 |
| 53 | 13.60 | 0.0799 | 0.1914 | 0.3911 | 0.0027 | 0.820 |
| 54 | 13.76 | 0.0455 | 0.1237 | 0.2561 | 0.0034 | 1.25 |
| 55 | 13.83 | 0.0652 | 0.1742 | 0.3634 | 0.0005 | 0.911 |
| 56 | 14.27 | 0.0644 | 0.1705 | 0.3512 | 0.0000 | 0.933 |
| 57 | 15.25 | 0.0578 | 0.1873 | 0.4076 | 0.0008 | 0.846 |
| 58 | 15.29 | 0.0559 | 0.1604 | 0.3336 | 0.0010 | 0.986 |
| 59 | 15.48 | 0.1029 | 0.2335 | 0.4585 | 0.0039 | 0.670 |
| 60 | 16.37 | 0.0633 | 0.1505 | 0.3019 | 0.0000 | 1.06 |
| 61 | 16.42 | 0.0739 | 0.1642 | 0.3215 | 0.0000 | 0.969 |
| 62 | 16.77 | 0.0824 | 0.1860 | 0.3660 | 0.0066 | 0.826 |
| 63 | 16.88 | 0.0748 | 0.1694 | 0.3332 | 0.0073 | 0.901 |
| 64 | 17.59 | 0.1199 | 0.2668 | 0.5309 | 0.0104 | 0.574 |
| 65 | 17.83 | 0.1169 | 0.2590 | 0.5090 | 0.0084 | 0.595 |
| 66 | 17.94 | 0.1145 | 0.2349 | 0.4523 | 0.0052 | 0.663 |
| 67 | 18.34 | 0.0677 | 0.1333 | 0.2538 | 0.0063 | 1.14 |
| 68 | 18.90 | 0.1874 | 0.3682 | 0.6916 | 0.0012 | 0.431 |
| 69 | 19.00 | 0.1473 | 0.2745 | 0.5161 | 0.0015 | 0.577 |
| 70 | 19.50 | 0.1358 | 0.2446 | 0.4498 | 0.0107 | 0.623 |
| 71 | 19.79 | 0.1184 | 0.2216 | 0.4139 | 0.0113 | 0.683 |
| 72 | 19.95 | 0.2340 | 0.4049 | 0.7430 | 0.0048 | 0.388 |
| 73 | 19.98 | 0.1544 | 0.2799 | 0.5177 | 0.0110 | 0.547 |
| 74 | 21.46 | 0.1882 | 0.3037 | 0.5414 | 0.0000 | 0.524 |
| 75 | 21.70 | 0.1536 | 0.2453 | 0.4349 | 0.0287 | 0.581 |
| 76 | 22.07 | 0.3652 | 0.5730 | 1.0145 | 0.0078 | 0.274 |
| 77 | 22.64 | 0.2191 | 0.3277 | 0.5678 | 0.0077 | 0.474 |
| 78 | 23.02 | 0.2158 | 0.3334 | 0.5856 | 0.0000 | 0.477 |
| 79 | 23.29 | 0.2771 | 0.4458 | 0.7924 | 0.0000 | 0.357 |
| 80 | 23.80 | 0.3870 | 0.5623 | 0.9680 | 0.0184 | 0.274 |
| 81 | 23.87 | 0.2583 | 0.4021 | 0.7053 | 0.0170 | 0.380 |
| 82 | 26.76 | 0.2080 | 0.3040 | 0.5149 | 0.0094 | 0.508 |
| 83 | 27.16 | 0.3047 | 0.4265 | 0.7113 | 0.0111 | 0.364 |
| 84 | 28.29 | 0.3181 | 0.4325 | 0.7107 | 0.0356 | 0.340 |

Over the whole mesh at 300 K, with the branches numbered by frequency and the means weighted by heat capacity:

| Branch | Mean THz | Heat capacity (kJ/(m³ K)) | Mean speed (km/s) | Mean width (THz) | Particle conductivity (mW/(m K)) |
| --- | --- | --- | --- | --- | --- |
| 1 | 1.98 | 44.8 | 1.701 | 0.0114 | 2909.7 |
| 2 | 2.33 | 44.7 | 1.872 | 0.0100 | 2486.2 |
| 3 | 2.78 | 44.5 | 1.754 | 0.0130 | 1993.5 |
| 4 | 3.08 | 44.5 | 1.043 | 0.0179 | 205.8 |
| 5 | 3.37 | 44.3 | 0.888 | 0.0178 | 136.2 |
| 6 | 3.63 | 44.2 | 1.150 | 0.0195 | 219.8 |
| 7 | 3.89 | 44.0 | 0.870 | 0.0215 | 106.9 |
| 8 | 4.15 | 43.8 | 0.865 | 0.0231 | 92.1 |
| 9 | 4.46 | 43.5 | 1.108 | 0.0270 | 131.2 |
| 10 | 4.78 | 43.3 | 0.889 | 0.0312 | 80.2 |
| 11 | 5.05 | 43.0 | 0.919 | 0.0341 | 79.4 |
| 12 | 5.24 | 42.9 | 0.684 | 0.0351 | 40.6 |
| 13 | 5.42 | 42.7 | 0.661 | 0.0382 | 35.5 |
| 14 | 5.64 | 42.5 | 0.663 | 0.0407 | 37.8 |
| 15 | 5.80 | 42.3 | 0.591 | 0.0428 | 22.4 |
| 16 | 5.98 | 42.1 | 0.671 | 0.0417 | 30.7 |
| 17 | 6.24 | 41.8 | 0.597 | 0.0507 | 19.4 |
| 18 | 6.51 | 41.5 | 0.551 | 0.0576 | 15.6 |
| 19 | 6.73 | 41.3 | 0.786 | 0.0607 | 27.9 |
| 20 | 7.06 | 40.9 | 0.538 | 0.0625 | 12.9 |
| 21 | 7.30 | 40.6 | 0.592 | 0.0665 | 15.7 |
| 22 | 7.53 | 40.3 | 0.644 | 0.0685 | 16.8 |
| 23 | 7.71 | 40.1 | 0.405 | 0.0703 | 6.5 |
| 24 | 7.94 | 39.8 | 0.543 | 0.0721 | 10.9 |
| 25 | 8.13 | 39.5 | 0.648 | 0.0756 | 15.9 |
| 26 | 8.35 | 39.2 | 0.689 | 0.0757 | 17.2 |
| 27 | 8.61 | 38.9 | 0.790 | 0.0800 | 20.4 |
| 28 | 8.87 | 38.5 | 0.684 | 0.0758 | 15.3 |
| 29 | 9.08 | 38.2 | 0.574 | 0.0689 | 11.4 |
| 30 | 9.31 | 37.9 | 0.486 | 0.0673 | 9.4 |
| 31 | 9.47 | 37.7 | 0.599 | 0.0681 | 13.1 |
| 32 | 9.66 | 37.4 | 0.669 | 0.0690 | 15.9 |
| 33 | 9.86 | 37.1 | 0.663 | 0.0803 | 13.2 |
| 34 | 10.07 | 36.8 | 0.591 | 0.0810 | 10.4 |
| 35 | 10.27 | 36.4 | 0.510 | 0.0809 | 7.5 |
| 36 | 10.41 | 36.2 | 0.418 | 0.0802 | 6.2 |
| 37 | 10.59 | 36.0 | 0.477 | 0.0925 | 6.6 |
| 38 | 10.77 | 35.7 | 0.518 | 0.0933 | 6.7 |
| 39 | 10.94 | 35.4 | 0.397 | 0.1073 | 3.4 |
| 40 | 11.08 | 35.2 | 0.381 | 0.1164 | 3.2 |
| 41 | 11.28 | 34.9 | 0.441 | 0.1082 | 4.4 |
| 42 | 11.47 | 34.6 | 0.617 | 0.1071 | 7.8 |
| 43 | 11.78 | 34.1 | 0.449 | 0.1019 | 4.9 |
| 44 | 11.99 | 33.7 | 0.567 | 0.1079 | 6.9 |
| 45 | 12.18 | 33.4 | 0.504 | 0.1117 | 4.8 |
| 46 | 12.37 | 33.1 | 0.466 | 0.1217 | 3.9 |
| 47 | 12.52 | 32.9 | 0.475 | 0.1307 | 3.7 |
| 48 | 12.69 | 32.6 | 0.622 | 0.1484 | 5.2 |
| 49 | 12.94 | 32.2 | 0.377 | 0.1637 | 1.8 |
| 50 | 13.07 | 32.0 | 0.320 | 0.1417 | 1.5 |
| 51 | 13.22 | 31.7 | 0.411 | 0.1458 | 2.5 |
| 52 | 13.42 | 31.4 | 0.373 | 0.1534 | 2.0 |
| 53 | 13.60 | 31.1 | 0.393 | 0.1415 | 2.2 |
| 54 | 13.76 | 30.8 | 0.276 | 0.1276 | 1.4 |
| 55 | 14.04 | 30.3 | 0.379 | 0.1550 | 1.8 |
| 56 | 14.55 | 29.5 | 0.502 | 0.1717 | 2.6 |
| 57 | 14.96 | 28.8 | 0.414 | 0.1623 | 1.9 |
| 58 | 15.26 | 28.3 | 0.365 | 0.1974 | 1.2 |
| 59 | 15.77 | 27.4 | 0.616 | 0.1703 | 4.0 |
| 60 | 16.18 | 26.7 | 0.272 | 0.1610 | 0.8 |
| 61 | 16.60 | 26.0 | 0.525 | 0.2029 | 2.4 |
| 62 | 16.86 | 25.6 | 0.417 | 0.1753 | 1.7 |
| 63 | 17.06 | 25.3 | 0.522 | 0.1831 | 2.5 |
| 64 | 17.55 | 24.5 | 0.440 | 0.2524 | 1.1 |
| 65 | 17.87 | 24.0 | 0.475 | 0.2418 | 1.5 |
| 66 | 18.06 | 23.6 | 0.456 | 0.2127 | 1.7 |
| 67 | 18.26 | 23.3 | 0.586 | 0.2084 | 2.5 |
| 68 | 18.73 | 22.6 | 0.755 | 0.2738 | 3.1 |
| 69 | 19.18 | 21.9 | 0.379 | 0.2248 | 1.0 |
| 70 | 19.51 | 21.4 | 0.448 | 0.3240 | 0.8 |
| 71 | 19.73 | 21.0 | 0.396 | 0.2824 | 0.8 |
| 72 | 19.99 | 20.6 | 0.720 | 0.3068 | 2.2 |
| 73 | 20.40 | 20.0 | 0.861 | 0.3891 | 2.4 |
| 74 | 21.22 | 18.8 | 0.614 | 0.3416 | 1.3 |
| 75 | 21.67 | 18.2 | 0.403 | 0.2599 | 0.7 |
| 76 | 21.98 | 17.7 | 0.446 | 0.6113 | 0.4 |
| 77 | 22.54 | 17.0 | 0.336 | 0.3350 | 0.4 |
| 78 | 22.97 | 16.4 | 0.121 | 0.3890 | 0.0 |
| 79 | 23.50 | 15.7 | 0.387 | 0.5434 | 0.3 |
| 80 | 23.72 | 15.4 | 0.400 | 0.5524 | 0.3 |
| 81 | 23.93 | 15.1 | 0.275 | 0.4581 | 0.2 |
| 82 | 26.59 | 12.0 | 0.341 | 0.3669 | 0.2 |
| 83 | 27.23 | 11.3 | 0.256 | 0.4506 | 0.1 |
| 84 | 28.33 | 10.3 | 0.170 | 0.4931 | 0.0 |

The heat capacity comes to 2.72 MJ/(m³ K), and the last column to 9.00 W/(m K). The mean mode moves at 0.64 km/s and has a width of 0.12 THz, against a mean spacing between branches of 28.42/84 = 0.34 THz. Weighted by the particle conductivity, the median speed is 3.21 km/s, the median lifetime 33 ps and the median mean free path 139 nm.

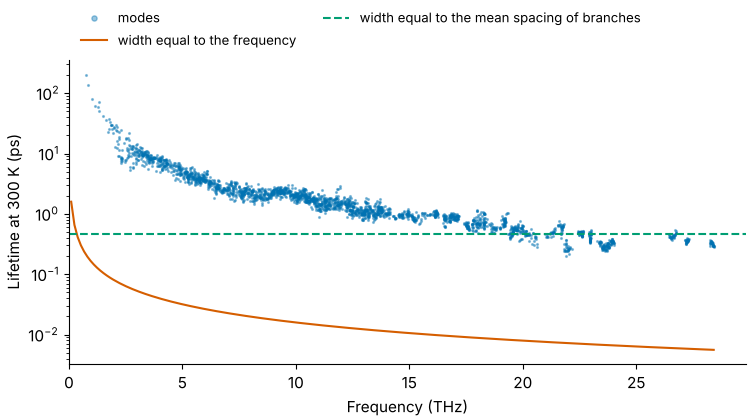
The lifetimes at 300 K of 2,500 modes of F3, picked at random from the mesh's distinct wave vectors. Modes below the dashed line overlap their neighbours, as do some above it where branches crowd. Below the solid line a mode would hardly oscillate, and none of those drawn lies there.

### The conductivity

Conductivities are in W/(m K). x, y and z are the Cartesian axes in which the conventional cell's unit vectors are a = (1.000, 0.000, 0.000), b = (0.000, 1.000, 0.000), c = (−0.459, 0.000, 0.888).

| T (K) | xx | yy | zz | yz | xz | xy | Mean as particles | Mean between branches | Mean in total | Width ÷ frequency, capped at 100%, mean by heat capacity |
| --- | --- | --- | --- | --- | --- | --- | --- | --- | --- | --- |
| 50 | 238.266 | 186.341 | 211.780 | 0.000 | −17.698 | 0.000 | 212.126 | 0.003 | 212.129 | 0.0% |
| 100 | 61.107 | 41.120 | 54.180 | 0.000 | −3.868 | 0.000 | 52.103 | 0.032 | 52.136 | 0.1% |
| 150 | 30.156 | 19.079 | 26.832 | 0.000 | −1.866 | 0.000 | 25.261 | 0.094 | 25.355 | 0.3% |
| 200 | 19.298 | 11.866 | 17.216 | 0.000 | −1.147 | 0.000 | 15.960 | 0.167 | 16.127 | 0.5% |
| 300 | 11.179 | 6.716 | 10.006 | 0.000 | −0.597 | 0.000 | 9.003 | 0.298 | 9.300 | 0.9% |
| 400 | 8.032 | 4.781 | 7.197 | 0.000 | −0.382 | 0.000 | 6.275 | 0.395 | 6.670 | 1.3% |
| 500 | 6.393 | 3.788 | 5.727 | 0.000 | −0.269 | 0.000 | 4.836 | 0.467 | 5.302 | 1.7% |
| 600 | 5.389 | 3.186 | 4.823 | 0.000 | −0.201 | 0.000 | 3.945 | 0.521 | 4.466 | 2.0% |
| 750 | 4.447 | 2.628 | 3.972 | 0.000 | −0.137 | 0.000 | 3.099 | 0.583 | 3.682 | 2.6% |
| 900 | 3.849 | 2.279 | 3.429 | 0.000 | −0.097 | 0.000 | 2.557 | 0.629 | 3.186 | 3.1% |

At 300 K the principal values are 6.72, 9.76 and 11.4, and the terms between branches give 3% of the mean. From 300 to 600 K the mean goes as T to the power −1.06, where particles with a classical heat capacity would give −1. The value at 50 K hangs on few modes, and is the least sure.

With the heat capacity C, the mean conductivity gives the diffusivity κ/C, which sets how fast a change of temperature spreads, and the effusivity √(κC), which sets how much heat a surface takes up.

| T (K) | κ (W/(m K)) | C (MJ/(m³ K)) | Diffusivity (mm²/s) | Effusivity (W √s/(m² K)) |
| --- | --- | --- | --- | --- |
| 100 | 52.1 | 0.898 | 58.1 | 6840 |
| 300 | 9.30 | 2.72 | 3.42 | 5030 |
| 600 | 4.47 | 3.45 | 1.29 | 3930 |

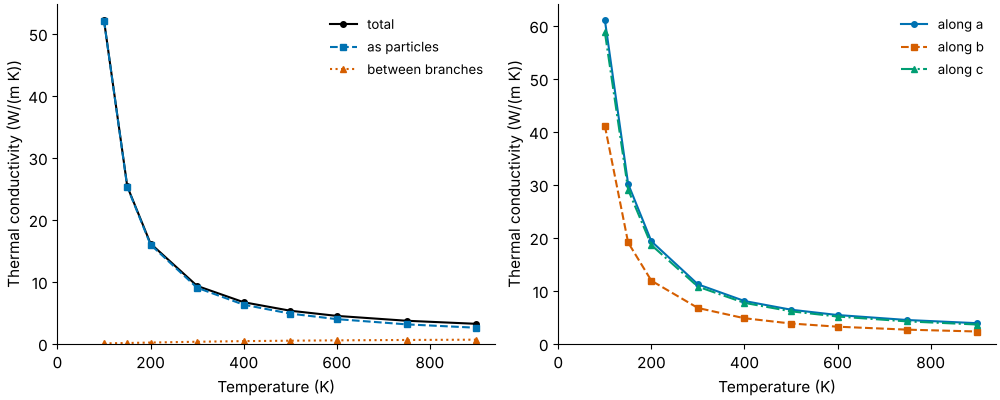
The lattice's thermal conductivity of F3, from the first run (on a mesh, with Lorentzian lines), as the mean over directions with its two parts (left), and in total along the conventional cell's axes (right).

### Which phonons carry it

| Frequency (THz) | Particle conductivity at 300 K (mW/(m K)) |
| --- | --- |
| 0.00 to 1.42 | 3112.8 |
| 1.42 to 2.84 | 4178.6 |
| 2.84 to 4.26 | 857.6 |
| 4.26 to 5.69 | 397.3 |
| 5.69 to 7.11 | 133.7 |
| 7.11 to 8.53 | 89.7 |
| 8.53 to 9.95 | 94.6 |
| 9.95 to 11.37 | 51.4 |
| 11.37 to 12.79 | 34.1 |
| 12.79 to 14.21 | 14.3 |
| 14.21 to 15.63 | 7.2 |
| 15.63 to 17.06 | 9.4 |
| 17.06 to 18.48 | 7.6 |
| 18.48 to 19.90 | 6.3 |
| 19.90 to 21.32 | 5.3 |
| 21.32 to 22.74 | 1.6 |
| 22.74 to 24.16 | 0.8 |
| 24.16 to 25.58 | 0.0 |
| 25.58 to 27.00 | 0.2 |
| 27.00 to 28.43 | 0.1 |

| Mean free path up to (nm) | Share of the particle conductivity |
| --- | --- |
| 0.48 | 0.3% |
| 0.96 | 1.0% |
| 1.9 | 2.6% |
| 3.9 | 5.4% |
| 7.7 | 9.6% |
| 15 | 16.6% |
| 31 | 22.5% |
| 62 | 28.8% |
| 124 | 46.9% |
| 247 | 70.3% |
| 495 | 93.2% |

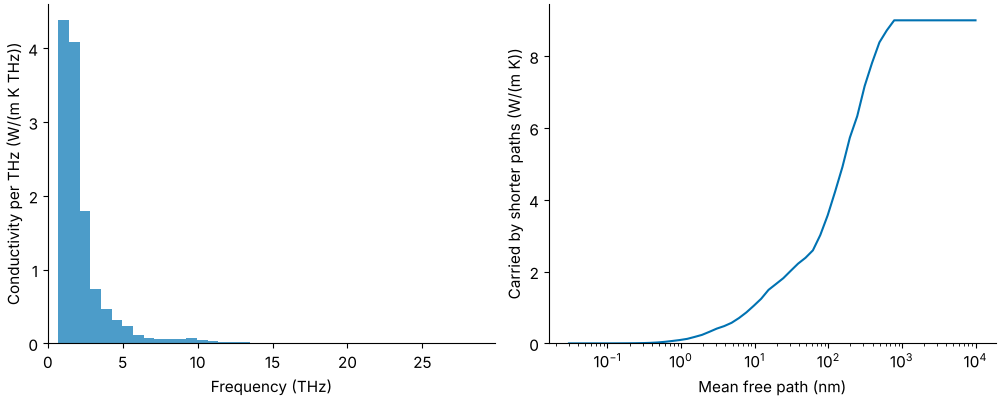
Which phonons of F3 carry the particle part of the conductivity at 300 K, by frequency (left) and accumulated over mean free path (right). Half of it comes from under 1.7 THz, and half from paths shorter than 139 nm.

Walls a distance L apart add a rate of about v/L to each mode. This is the mean conductivity with them, taking the terms between branches as unchanged, beside that of an isotopically pure crystal.

| T (K) | Large crystal | L = 10 nm | L = 30 nm | L = 100 nm | L = 1,000 nm | No isotopes |
| --- | --- | --- | --- | --- | --- | --- |
| 100 | 52.1 | 1.84 | 4.12 | 8.84 | 27.2 | 54.6 |
| 300 | 9.30 | 1.87 | 2.99 | 4.73 | 8.06 | 9.39 |
| 600 | 4.47 | 1.62 | 2.26 | 3.11 | 4.21 | 4.48 |

### Convergence

At 300 K, as means over directions in W/(m K):

| Run | Wave vectors | Range of the constants (Å) | As particles | Between branches | Total |
| --- | --- | --- | --- | --- | --- |
| Main | 216 | 5.01 | 9.003 | 0.298 | 9.300 |
| Coarser mesh | 84 | 5.01 | 7.417 | 0.327 | 7.744 |
| Coarser mesh and shorter range | 84 | 4.12 | 7.016 | 0.328 | 7.343 |

The bar below also uses the test against r²SCAN+rVV10 that was made for the thermal expansion, in which the potential's harmonic forces were 0.93 times DFT's, and its anharmonic ones 0.97 times.

The runs' differences give an error bar on the mean at 300 K. Where the finer mesh gives more, what a mesh misses is taken to go as its spacing. The particle part goes as the harmonic constants to the power 3.5, over the square of the cubic ones, and the coherence roughly as the root of the harmonic ones. Scaling each set to match DFT's forces gives the last two rows.

| Source | Arithmetic | Change (W/(m K)) |
| --- | --- | --- |
| Mesh, carried on to an endless one | (9.300 − 7.744)/(∛(216/84) − 1) | 4.205 |
| Range of the constants | 7.343 − 7.744 | −0.401 |
| The potential against DFT, in the particle part | 9.003 × (0.97²/0.93^3.5 − 1) | 1.917 |
| The potential against DFT, in the coherence | 0.298 × (1/√0.93 − 1) | 0.011 |

The root of the sum of their squares is 4.639 W/(m K).

A finite mesh misses the longest sound waves, and relaxation times treat collisions that keep the crystal momentum as if they resisted the flow. Both tend to make the value too low, and leaving out four-phonon scattering and defects makes it too high.

## The polymorph's values

At 300 K the mean is 9 ± 5 W/(m K). That bar is the mean's alone, and covers the mesh and the range of the third-order constants, and the potential's difference from DFT. It doesn't cover the harmonic supercell's size, four-phonon scattering, the shift of frequencies with temperature or defects, which may matter more.

At 300 K F3 conducts 11.2, 6.72 and 10.7 W/(m K) along its conventional axes a, b and c. Half of its particle part comes from mean free paths under 139 nm, and grains of 30 nm would bring the mean down to 2.99 W/(m K).

In F3 a coarser mesh changes the value at 300 K by −17%, so it isn't converged to better than that. The potential has no spins, so magnetic order, its heat capacity and its coupling to the lattice are left out. No separate long-range electric term is added to the phonons, so the splitting of longitudinal from transverse optical modes is missing at Γ and rough near it. The values are for a perfect crystal, and assume that the phase survives at each temperature.


